# The melt: density, structure, diffusion and viscosity: Al5N3P2O12, polymorph S1

The nominal charges in Al5N3P2O12 are Al +3, N +5, P -3 and O -2.

Classical molecular dynamics of the melt in a learned interatomic potential, with diffusion from mean squared displacements and viscosity from the Green–Kubo relation. A melt has no memory of a polymorph, so this holds for the composition. The box holds 352 atoms for 82 ps, so the melt cannot part into two liquids or lose a gas as a real one might, and diffusion in so small a box is somewhat too slow. The nuclei are classical, and the potential has no explicit electrons.

A box of 352 atoms was melted at 3000 K and drawn out into a cube. Copies were run at 1.05, 1.2 and 1.35 times 2370 K, a working value that was set from the runs on polymorph S1 and is not a melting point. Each settled for 12 ps and was measured for 20 ps at zero pressure, and then ran for 50 ps at its mean volume with a weak thermostat. The time step was 2 fs.

A run is left out if it swelled to over 2.5 times the volume of the crystal at rest, as when something boils off, or if its volume drifted steadily by over 6% from the first three tenths of the measured stretch to the last three. So is any run hotter than one that swelled.

| T (K) | Volume over the crystal's | Drift (%) | Kept |
| --- | --- | --- | --- |
| 2490 | 1.35 ± 0.03 | 4.8 | yes |
| 2840 | 1.43 ± 0.02 | -1.3 | yes |
| 3200 | 1.64 ± 0.12 | 17.9 | no |

At 2490 K the volume still changed by over 3%, so the values there are rough.

## Density and heat capacity

The enthalpy is measured from the crystal at rest, whose volume is 12.58 Å³ per atom. Errors are from five blocks, and are doubled, since a melt's blocks are correlated. The density is 1.66054 × 19.585/V, where 19.585 is the mean atomic mass.

| T set (K) | T found (K) | Enthalpy (meV/atom) | V (Å³/atom) | Density (g/cm³) |
| --- | --- | --- | --- | --- |
| 2490 | 2515 | 758.8 ± 13.4 | 16.92 ± 0.34 | 1.922 ± 0.038 |
| 2840 | 2824 | 869.9 ± 19.7 | 18.00 ± 0.26 | 1.806 ± 0.026 |

A melt that is still settling, or boiling, shows a drift. These are successive tenths of each measured stretch, as the enthalpy and V.

| Tenth | 2490 K | 2840 K |
| --- | --- | --- |
| 1 | 765.1, 16.36 | 899.5, 17.56 |
| 2 | 743.9, 16.45 | 908.4, 18.15 |
| 3 | 756.2, 16.45 | 878.9, 18.08 |
| 4 | 752.1, 16.80 | 842.2, 18.05 |
| 5 | 746.3, 17.25 | 854.2, 18.51 |
| 6 | 731.4, 17.16 | 836.7, 18.47 |
| 7 | 742.2, 17.10 | 860.6, 18.12 |
| 8 | 796.2, 17.30 | 865.5, 17.58 |
| 9 | 790.7, 17.22 | 877.7, 17.65 |
| 10 | 764.3, 17.10 | 875.1, 17.86 |

A straight line's slope is Σ (T − T̄) y / Σ (T − T̄)², with the temperatures found, and its error is from the points' errors or their scatter, whichever is larger. With y = ln V the expansion is 9.60/47740 = 201 ± 80 × 10⁻⁶/K, and with y the enthalpy the heat capacity is 17155/47740 = 0.3593 meV/K per atom, or 4.17 ± 0.89 k.

## Structure

g(r) is the density of one element's atoms at a distance r from another's, over their mean density. It was gathered in steps of 0.05 Å, and is printed in steps of 0.1 Å from the first that isn't empty.

At 2490 K:

| r (Å) | N–N | N–O | N–Al | N–P | O–O | O–Al | O–P | Al–Al | Al–P | P–P |
| --- | --- | --- | --- | --- | --- | --- | --- | --- | --- | --- |
| 0.95 | 1.21 | 0 | 0 | 0 | 0 | 0 | 0 | 0 | 0 | 0 |
| 1.05 | 36.70 | 0 | 0 | 0 | 0 | 0 | 0 | 0 | 0 | 0 |
| 1.15 | 36.49 | 0 | 0 | 0 | 0 | 0 | 0 | 0 | 0 | 0 |
| 1.25 | 3.08 | 0 | 0 | 0 | 0 | 0 | 0 | 0 | 0 | 0 |
| 1.35 | 0 | 0 | 0 | 0 | 0 | 0 | 0.62 | 0 | 0 | 0 |
| 1.45 | 0 | 0 | 0 | 0.13 | 0 | 0.04 | 10.11 | 0 | 0 | 0 |
| 1.55 | 0 | 0 | 0.01 | 0.50 | 0 | 1.27 | 17.20 | 0 | 0 | 0 |
| 1.65 | 0 | 0 | 0.10 | 0.42 | 0 | 5.92 | 7.61 | 0 | 0 | 0 |
| 1.75 | 0 | 0 | 0.38 | 0.11 | 0 | 8.79 | 1.59 | 0 | 0 | 0 |
| 1.85 | 0 | 0 | 0.55 | 0.06 | 0 | 6.68 | 0.35 | 0 | 0 | 0 |
| 1.95 | 0.01 | 0 | 0.42 | 0.01 | 0 | 3.66 | 0.08 | 0 | 0 | 0 |
| 2.05 | 0.01 | 0 | 0.25 | 0 | 0.02 | 1.74 | 0.04 | 0 | 0 | 0 |
| 2.15 | 0.05 | 0.01 | 0.12 | 0 | 0.15 | 0.85 | 0.02 | 0 | 0 | 0 |
| 2.25 | 0.14 | 0.04 | 0.07 | 0 | 0.64 | 0.47 | 0.02 | 0.03 | 0.05 | 0 |
| 2.35 | 0.22 | 0.11 | 0.06 | 0 | 1.52 | 0.33 | 0.02 | 0.10 | 0.12 | 0 |
| 2.45 | 0.54 | 0.22 | 0.08 | 0.02 | 2.46 | 0.23 | 0.02 | 0.37 | 0.34 | 0 |
| 2.55 | 0.71 | 0.34 | 0.09 | 0.05 | 2.91 | 0.23 | 0.05 | 0.84 | 0.56 | 0 |
| 2.65 | 0.93 | 0.38 | 0.09 | 0.07 | 2.83 | 0.26 | 0.07 | 1.28 | 1.00 | 0.07 |
| 2.75 | 1.21 | 0.50 | 0.14 | 0.13 | 2.51 | 0.34 | 0.13 | 1.70 | 1.63 | 0.21 |
| 2.85 | 1.34 | 0.54 | 0.15 | 0.22 | 2.28 | 0.37 | 0.21 | 1.96 | 2.67 | 0.42 |
| 2.95 | 1.53 | 0.59 | 0.24 | 0.27 | 2.05 | 0.48 | 0.35 | 2.40 | 3.55 | 0.43 |
| 3.05 | 1.64 | 0.64 | 0.27 | 0.34 | 1.81 | 0.61 | 0.51 | 2.97 | 4.22 | 0.38 |
| 3.15 | 1.73 | 0.66 | 0.28 | 0.45 | 1.52 | 0.76 | 0.67 | 3.12 | 3.86 | 0.25 |
| 3.25 | 1.93 | 0.68 | 0.33 | 0.59 | 1.26 | 0.86 | 0.80 | 3.01 | 2.80 | 0.20 |
| 3.35 | 1.89 | 0.71 | 0.43 | 0.72 | 1.00 | 1.02 | 0.98 | 2.59 | 1.75 | 0.15 |
| 3.45 | 1.82 | 0.69 | 0.48 | 0.81 | 0.83 | 1.15 | 1.13 | 1.88 | 0.99 | 0.14 |
| 3.55 | 1.91 | 0.69 | 0.55 | 0.83 | 0.74 | 1.26 | 1.22 | 1.30 | 0.61 | 0.24 |
| 3.65 | 1.81 | 0.71 | 0.60 | 0.94 | 0.67 | 1.38 | 1.29 | 0.93 | 0.43 | 0.28 |
| 3.75 | 1.86 | 0.70 | 0.64 | 1.02 | 0.66 | 1.49 | 1.42 | 0.66 | 0.50 | 0.38 |
| 3.85 | 1.74 | 0.72 | 0.69 | 1.17 | 0.68 | 1.60 | 1.44 | 0.59 | 0.49 | 0.66 |
| 3.95 | 1.69 | 0.71 | 0.73 | 1.18 | 0.68 | 1.75 | 1.59 | 0.61 | 0.58 | 0.70 |
| 4.05 | 1.75 | 0.75 | 0.74 | 1.19 | 0.72 | 1.84 | 1.65 | 0.64 | 0.74 | 0.90 |
| 4.15 | 1.68 | 0.74 | 0.77 | 1.25 | 0.75 | 1.87 | 1.63 | 0.64 | 0.74 | 0.96 |
| 4.25 | 1.63 | 0.73 | 0.82 | 1.16 | 0.84 | 1.79 | 1.55 | 0.73 | 0.81 | 1.10 |
| 4.35 | 1.52 | 0.77 | 0.84 | 1.25 | 0.91 | 1.66 | 1.39 | 0.86 | 0.91 | 1.13 |
| 4.45 | 1.53 | 0.79 | 0.83 | 1.20 | 1.02 | 1.47 | 1.27 | 0.90 | 0.97 | 1.26 |
| 4.55 | 1.43 | 0.79 | 0.80 | 1.20 | 1.10 | 1.31 | 1.07 | 0.96 | 0.97 | 1.15 |
| 4.65 | 1.45 | 0.85 | 0.83 | 1.15 | 1.19 | 1.14 | 0.94 | 1.02 | 1.08 | 1.23 |
| 4.75 | 1.33 | 0.85 | 0.79 | 1.08 | 1.27 | 1.01 | 0.84 | 1.10 | 1.13 | 1.23 |
| 4.85 | 1.21 | 0.87 | 0.78 | 1.02 | 1.32 | 0.94 | 0.72 | 1.12 | 1.17 | 1.35 |
| 4.95 | 1.24 | 0.88 | 0.80 | 1.01 | 1.39 | 0.83 | 0.69 | 1.17 | 1.18 | 1.40 |
| 5.05 | 1.23 | 0.89 | 0.78 | 0.99 | 1.41 | 0.78 | 0.70 | 1.26 | 1.20 | 1.41 |
| 5.15 | 1.15 | 0.92 | 0.79 | 0.97 | 1.38 | 0.77 | 0.73 | 1.30 | 1.22 | 1.36 |
| 5.25 | 1.17 | 0.93 | 0.78 | 0.97 | 1.36 | 0.77 | 0.76 | 1.31 | 1.26 | 1.34 |
| 5.35 | 1.15 | 0.91 | 0.81 | 0.97 | 1.31 | 0.80 | 0.80 | 1.33 | 1.20 | 1.25 |
| 5.45 | 1.12 | 0.94 | 0.79 | 0.92 | 1.24 | 0.84 | 0.89 | 1.40 | 1.24 | 1.25 |
| 5.55 | 1.16 | 0.93 | 0.81 | 0.94 | 1.15 | 0.89 | 0.94 | 1.40 | 1.18 | 1.23 |
| 5.65 | 1.09 | 0.94 | 0.83 | 0.89 | 1.08 | 0.94 | 0.99 | 1.33 | 1.17 | 1.23 |
| 5.75 | 1.09 | 0.94 | 0.83 | 0.92 | 1.02 | 0.99 | 1.04 | 1.32 | 1.15 | 1.09 |
| 5.85 | 1.06 | 0.92 | 0.83 | 0.92 | 0.97 | 1.04 | 1.10 | 1.28 | 1.08 | 1.06 |
| 5.95 | 1.03 | 0.94 | 0.87 | 0.97 | 0.91 | 1.08 | 1.11 | 1.19 | 1.01 | 0.84 |

At 2840 K:

| r (Å) | N–N | N–O | N–Al | N–P | O–O | O–Al | O–P | Al–Al | Al–P | P–P |
| --- | --- | --- | --- | --- | --- | --- | --- | --- | --- | --- |
| 0.95 | 0.85 | 0 | 0 | 0 | 0 | 0 | 0 | 0 | 0 | 0 |
| 1.05 | 39.62 | 0 | 0 | 0 | 0 | 0 | 0 | 0 | 0 | 0 |
| 1.15 | 37.70 | 0 | 0 | 0 | 0 | 0 | 0 | 0 | 0 | 0 |
| 1.25 | 3.91 | 0 | 0 | 0 | 0 | 0 | 0 | 0 | 0 | 0 |
| 1.35 | 0.12 | 0 | 0 | 0.01 | 0 | 0 | 1.03 | 0 | 0 | 0 |
| 1.45 | 0 | 0 | 0 | 0.38 | 0 | 0.09 | 10.62 | 0 | 0 | 0 |
| 1.55 | 0 | 0 | 0.01 | 0.74 | 0 | 1.61 | 16.38 | 0 | 0 | 0 |
| 1.65 | 0 | 0 | 0.11 | 0.67 | 0 | 6.30 | 8.08 | 0 | 0 | 0 |
| 1.75 | 0 | 0 | 0.30 | 0.29 | 0 | 8.68 | 2.37 | 0 | 0 | 0 |
| 1.85 | 0 | 0 | 0.34 | 0.12 | 0 | 6.65 | 0.59 | 0 | 0 | 0 |
| 1.95 | 0 | 0 | 0.30 | 0.02 | 0 | 3.92 | 0.19 | 0 | 0 | 0 |
| 2.05 | 0.03 | 0 | 0.15 | 0.01 | 0.04 | 2.04 | 0.07 | 0 | 0 | 0 |
| 2.15 | 0.08 | 0.02 | 0.12 | 0.01 | 0.22 | 1.02 | 0.04 | 0 | 0.02 | 0 |
| 2.25 | 0.15 | 0.05 | 0.07 | 0 | 0.72 | 0.63 | 0.03 | 0.03 | 0.11 | 0 |
| 2.35 | 0.28 | 0.11 | 0.08 | 0.02 | 1.61 | 0.41 | 0.03 | 0.17 | 0.24 | 0.01 |
| 2.45 | 0.49 | 0.20 | 0.07 | 0.02 | 2.45 | 0.33 | 0.04 | 0.48 | 0.56 | 0.01 |
| 2.55 | 0.86 | 0.27 | 0.08 | 0.02 | 2.97 | 0.31 | 0.08 | 0.96 | 0.86 | 0.07 |
| 2.65 | 0.92 | 0.34 | 0.09 | 0.06 | 2.93 | 0.30 | 0.11 | 1.33 | 1.13 | 0.13 |
| 2.75 | 1.09 | 0.44 | 0.11 | 0.09 | 2.58 | 0.35 | 0.18 | 1.92 | 1.68 | 0.44 |
| 2.85 | 1.29 | 0.46 | 0.14 | 0.17 | 2.36 | 0.41 | 0.30 | 2.34 | 2.57 | 0.73 |
| 2.95 | 1.48 | 0.48 | 0.19 | 0.17 | 2.10 | 0.52 | 0.42 | 2.61 | 3.36 | 0.79 |
| 3.05 | 1.77 | 0.51 | 0.20 | 0.31 | 1.89 | 0.63 | 0.52 | 2.81 | 3.77 | 0.80 |
| 3.15 | 1.88 | 0.55 | 0.25 | 0.41 | 1.61 | 0.75 | 0.71 | 3.12 | 3.54 | 0.61 |
| 3.25 | 1.83 | 0.55 | 0.27 | 0.43 | 1.33 | 0.90 | 0.89 | 3.09 | 2.84 | 0.36 |
| 3.35 | 2.00 | 0.55 | 0.33 | 0.53 | 1.11 | 1.07 | 1.09 | 2.59 | 1.82 | 0.22 |
| 3.45 | 2.06 | 0.54 | 0.40 | 0.54 | 0.94 | 1.17 | 1.21 | 1.92 | 1.20 | 0.36 |
| 3.55 | 2.15 | 0.54 | 0.45 | 0.73 | 0.81 | 1.26 | 1.28 | 1.47 | 0.74 | 0.27 |
| 3.65 | 2.11 | 0.55 | 0.45 | 0.66 | 0.75 | 1.43 | 1.41 | 1.08 | 0.63 | 0.43 |
| 3.75 | 2.08 | 0.55 | 0.53 | 0.69 | 0.73 | 1.53 | 1.50 | 0.82 | 0.61 | 0.50 |
| 3.85 | 2.23 | 0.58 | 0.56 | 0.82 | 0.74 | 1.64 | 1.61 | 0.70 | 0.59 | 0.62 |
| 3.95 | 2.02 | 0.59 | 0.59 | 0.88 | 0.73 | 1.77 | 1.71 | 0.67 | 0.66 | 0.74 |
| 4.05 | 2.02 | 0.59 | 0.62 | 0.92 | 0.78 | 1.89 | 1.70 | 0.67 | 0.72 | 1.09 |
| 4.15 | 2.06 | 0.61 | 0.64 | 0.96 | 0.82 | 1.87 | 1.67 | 0.73 | 0.86 | 1.15 |
| 4.25 | 1.82 | 0.62 | 0.62 | 0.92 | 0.90 | 1.83 | 1.60 | 0.73 | 0.87 | 1.14 |
| 4.35 | 1.85 | 0.61 | 0.65 | 0.89 | 0.97 | 1.69 | 1.44 | 0.86 | 0.94 | 1.19 |
| 4.45 | 1.78 | 0.64 | 0.65 | 0.92 | 1.06 | 1.53 | 1.32 | 0.84 | 1.05 | 1.38 |
| 4.55 | 1.70 | 0.66 | 0.69 | 0.91 | 1.15 | 1.36 | 1.19 | 0.94 | 1.12 | 1.42 |
| 4.65 | 1.76 | 0.69 | 0.69 | 0.83 | 1.23 | 1.25 | 1.03 | 1.02 | 1.15 | 1.22 |
| 4.75 | 1.69 | 0.68 | 0.70 | 0.85 | 1.33 | 1.09 | 0.94 | 1.09 | 1.19 | 1.45 |
| 4.85 | 1.62 | 0.72 | 0.68 | 0.77 | 1.38 | 0.98 | 0.85 | 1.19 | 1.26 | 1.43 |
| 4.95 | 1.52 | 0.75 | 0.64 | 0.81 | 1.42 | 0.92 | 0.81 | 1.17 | 1.25 | 1.48 |
| 5.05 | 1.51 | 0.75 | 0.68 | 0.83 | 1.44 | 0.87 | 0.82 | 1.28 | 1.27 | 1.43 |
| 5.15 | 1.49 | 0.78 | 0.67 | 0.82 | 1.41 | 0.83 | 0.83 | 1.35 | 1.36 | 1.49 |
| 5.25 | 1.48 | 0.80 | 0.64 | 0.79 | 1.39 | 0.82 | 0.85 | 1.34 | 1.34 | 1.39 |
| 5.35 | 1.38 | 0.80 | 0.69 | 0.78 | 1.35 | 0.83 | 0.90 | 1.45 | 1.33 | 1.31 |
| 5.45 | 1.42 | 0.81 | 0.71 | 0.83 | 1.28 | 0.88 | 0.97 | 1.39 | 1.30 | 1.37 |
| 5.55 | 1.42 | 0.82 | 0.72 | 0.83 | 1.23 | 0.93 | 1.05 | 1.39 | 1.26 | 1.36 |
| 5.65 | 1.24 | 0.84 | 0.75 | 0.82 | 1.14 | 0.98 | 1.05 | 1.39 | 1.24 | 1.25 |
| 5.75 | 1.30 | 0.83 | 0.73 | 0.82 | 1.08 | 1.02 | 1.08 | 1.31 | 1.20 | 1.10 |
| 5.85 | 1.32 | 0.85 | 0.77 | 0.84 | 1.01 | 1.08 | 1.12 | 1.26 | 1.11 | 1.02 |
| 5.95 | 1.27 | 0.81 | 0.78 | 0.82 | 0.98 | 1.11 | 1.18 | 1.23 | 1.05 | 1.03 |

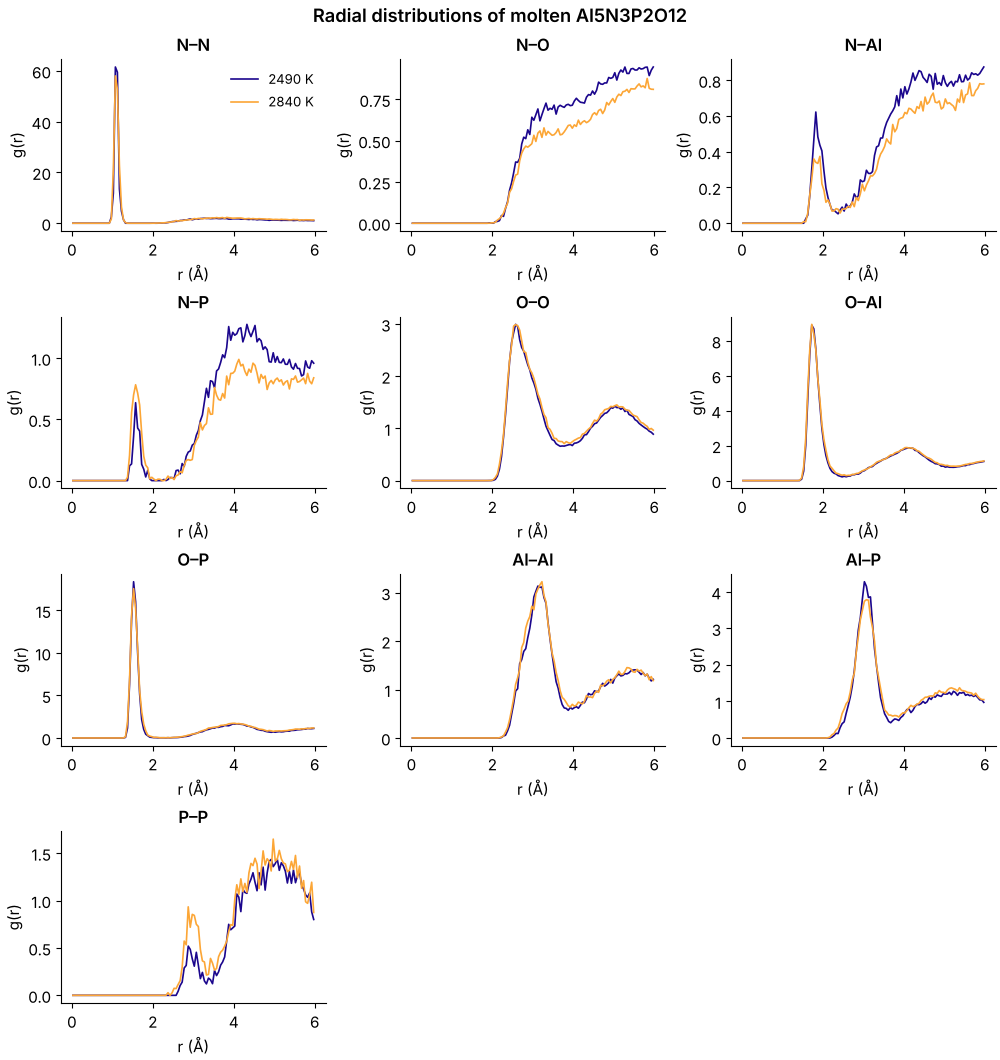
The radial distribution of each pair of elements in molten Al5N3P2O12, at 2490 and 2840 K.

The number of neighbours is the integral of 4πr²ρ g(r) out to the minimum after the first peak, on the finer steps. A peak under 0.8 doesn't count, and a pair is left out unless g(r), smoothed, then falls to under 1 and under 0.6 of the peak within the range gathered.

| T (K) | Pair | Peak (Å) | Height | Minimum (Å) | Of the second round the first | Of the first round the second |
| --- | --- | --- | --- | --- | --- | --- |
| 2490 | N–N | 1.07 | 61.6 | 1.45 | 0.96 | 0.96 |
| 2840 | N–N | 1.07 | 58.1 | 1.50 | 0.96 | 0.96 |
| 2490 | O–O | 2.58 | 3.0 | 3.75 | 8.53 | 8.53 |
| 2840 | O–O | 2.58 | 3.0 | 3.90 | 9.06 | 9.06 |
| 2490 | O–Al | 1.73 | 8.9 | 2.55 | 1.70 | 4.08 |
| 2840 | O–Al | 1.73 | 8.9 | 2.60 | 1.72 | 4.12 |
| 2490 | O–P | 1.53 | 18.4 | 2.35 | 0.62 | 3.69 |
| 2840 | O–P | 1.53 | 17.6 | 2.30 | 0.61 | 3.66 |
| 2490 | Al–Al | 3.12 | 3.1 | 3.90 | 4.32 | 4.32 |
| 2840 | Al–Al | 3.23 | 3.2 | 4.00 | 4.48 | 4.48 |
| 2490 | Al–P | 3.03 | 4.3 | 3.70 | 1.56 | 3.89 |
| 2840 | Al–P | 3.08 | 3.8 | 3.85 | 1.57 | 3.92 |
| 2840 | P–P | 2.88 | 0.9 | 3.35 | 0.23 | 0.23 |

The same integral, out to about a covalent bond's length, shows bonds between elements that were given negative nominal charges, which those charges don't allow for. The crystal's are counted for as many atoms.

| T (K) | Pair | Within (Å) | Bonds in the box |
| --- | --- | --- | --- |
| crystal at rest | O–P | 1.95 | 120.0 |
| 2490 | O–P | 1.95 | 117.5 |
| 2840 | O–P | 1.95 | 116.0 |

## Diffusion

The mean squared displacement of N, in Å²:

| Time (ps) | 2490 K | 2840 K |
| --- | --- | --- |
| 0.1 | 2.37 | 2.74 |
| 0.2 | 5.48 | 6.85 |
| 0.3 | 8.43 | 11.24 |
| 0.4 | 11.08 | 15.40 |
| 0.7 | 17.72 | 25.92 |
| 1.2 | 26.99 | 39.78 |
| 1.9 | 38.69 | 54.28 |
| 3.1 | 56.91 | 73.15 |
| 5.0 | 83.35 | 95.75 |
| 7.5 | 114.34 | 117.77 |
| 10.0 | 145.45 | 147.23 |
| 12.5 | 182.01 | 170.80 |
| 15.0 | 222.53 | 193.19 |
| 17.5 | 266.44 | 208.01 |
| 20.0 | 297.09 | 242.26 |

The mean squared displacement of O, in Å²:

| Time (ps) | 2490 K | 2840 K |
| --- | --- | --- |
| 0.1 | 0.59 | 0.70 |
| 0.2 | 0.85 | 1.10 |
| 0.3 | 0.98 | 1.34 |
| 0.4 | 1.07 | 1.52 |
| 0.7 | 1.26 | 1.92 |
| 1.2 | 1.61 | 2.55 |
| 1.9 | 2.02 | 3.36 |
| 3.1 | 2.72 | 4.62 |
| 5.0 | 3.70 | 6.45 |
| 7.5 | 4.95 | 8.56 |
| 10.0 | 5.92 | 10.61 |
| 12.5 | 7.01 | 12.37 |
| 15.0 | 7.87 | 14.01 |
| 17.5 | 9.05 | 15.99 |
| 20.0 | 9.80 | 17.21 |

The mean squared displacement of Al, in Å²:

| Time (ps) | 2490 K | 2840 K |
| --- | --- | --- |
| 0.1 | 0.38 | 0.47 |
| 0.2 | 0.57 | 0.78 |
| 0.3 | 0.68 | 0.98 |
| 0.4 | 0.74 | 1.12 |
| 0.7 | 0.88 | 1.45 |
| 1.2 | 1.16 | 1.98 |
| 1.9 | 1.49 | 2.68 |
| 3.1 | 2.04 | 3.77 |
| 5.0 | 2.88 | 5.43 |
| 7.5 | 4.01 | 7.40 |
| 10.0 | 5.10 | 9.57 |
| 12.5 | 6.34 | 11.57 |
| 15.0 | 7.22 | 13.50 |
| 17.5 | 8.35 | 15.22 |
| 20.0 | 9.29 | 16.59 |

The mean squared displacement of P, in Å²:

| Time (ps) | 2490 K | 2840 K |
| --- | --- | --- |
| 0.1 | 0.37 | 0.45 |
| 0.2 | 0.66 | 0.85 |
| 0.3 | 0.81 | 1.10 |
| 0.4 | 0.89 | 1.27 |
| 0.7 | 1.08 | 1.61 |
| 1.2 | 1.39 | 2.18 |
| 1.9 | 1.77 | 2.88 |
| 3.1 | 2.42 | 4.10 |
| 5.0 | 3.45 | 5.79 |
| 7.5 | 4.68 | 7.99 |
| 10.0 | 5.52 | 10.36 |
| 12.5 | 6.49 | 12.64 |
| 15.0 | 7.00 | 14.82 |
| 17.5 | 8.20 | 16.83 |
| 20.0 | 8.78 | 18.72 |

D is a sixth of the slope between a tenth and four tenths of the run, with an error from resampling the atoms. The table has it in 10⁻⁵ cm²/s, which is a tenth of an Å²/ps.

| Element | 2490 K | 2840 K |
| --- | --- | --- |
| N | 24.35 ± 3.78 | 15.86 ± 2.55 |
| O | 0.68 ± 0.04 | 1.20 ± 0.09 |
| Al | 0.72 ± 0.08 | 1.26 ± 0.08 |
| P | 0.58 ± 0.10 | 1.45 ± 0.37 |

## Viscosity

The viscosity is V/kT times the integral of a shear stress's correlation with itself. Five independent shear stresses were followed, each in two halves of the run, and the error is the standard error of those ten. The table has the integral in mPa s against its upper limit.

| Limit (ps) | 2490 K | 2840 K |
| --- | --- | --- |
| 0.2 | 2.61 ± 0.19 | 2.33 ± 0.18 |
| 0.4 | 4.04 ± 0.38 | 3.62 ± 0.38 |
| 0.6 | 5.30 ± 0.53 | 4.69 ± 0.56 |
| 0.8 | 6.46 ± 0.71 | 5.63 ± 0.76 |
| 1.0 | 7.42 ± 0.86 | 6.49 ± 0.95 |
| 1.2 | 8.27 ± 1.01 | 7.23 ± 1.15 |
| 1.4 | 8.95 ± 1.15 | 7.87 ± 1.34 |
| 1.6 | 9.66 ± 1.31 | 8.48 ± 1.53 |
| 1.8 | 10.31 ± 1.42 | 8.96 ± 1.67 |
| 2.0 | 10.91 ± 1.50 | 9.45 ± 1.84 |
| 2.2 | 11.50 ± 1.62 | 9.93 ± 2.03 |
| 2.4 | 11.94 ± 1.74 | 10.25 ± 2.23 |
| 2.6 | 12.54 ± 1.87 | 10.55 ± 2.48 |
| 2.8 | 12.97 ± 2.00 | 10.77 ± 2.73 |
| 3.0 | 13.33 ± 2.10 | 11.07 ± 2.99 |
| 3.2 | 13.66 ± 2.22 | 11.27 ± 3.24 |
| 3.4 | 13.80 ± 2.29 | 11.42 ± 3.49 |
| 3.6 | 13.95 ± 2.38 | 11.56 ± 3.74 |
| 3.8 | 14.00 ± 2.45 | 11.60 ± 3.99 |
| 4.0 | 14.15 ± 2.52 | 11.73 ± 4.24 |

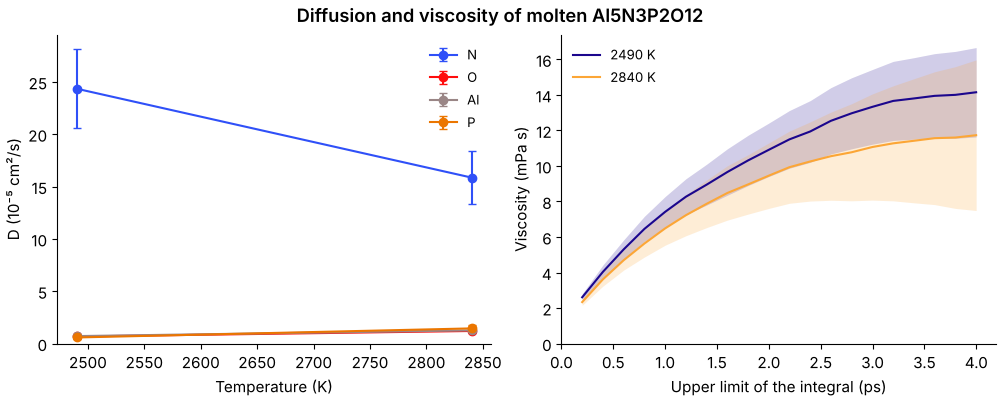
Each element's diffusion coefficient in molten Al5N3P2O12 against temperature (left), and the Green–Kubo integral of its shear stress with its standard error (right). Its noise grows with the limit, so a viscosity is read from the first stretch that rises by under 15%, if there is one, and leaves out any later drift.

Noise grows with the limit, so the value taken is the mean over the first stretch, from 0.6, 1, 1.4 or 2 ps to twice that, in which the integral rises by under 15%. Half that stretch's change is added to its error in quadrature. Failing such a stretch the last is used, and gives only a lower limit if the rise is larger than the error. At 2490 K it is over 12.98 ± 2.62 mPa s, from 2 to 4 ps. At 2840 K it is 10.87 ± 3.21 mPa s, from 2 to 4 ps.
